# Infrared spectrum and reflectivity: Tb2H5Cl, polymorph S1

The nominal charges in Tb2H5Cl are Tb +3, H -1 and Cl -1.

## The lines

A vibration absorbs infrared light if it moves charge. Its dipole p is the sum over the atoms of the Born charge times the mass-weighted eigenvector over the root of the mass. The modes are from r²SCAN+rVV10 and the Born charges from r²SCAN, both in our DFT code. A line's strength, averaged over directions, is 974.88 |p|² in km/mol of cells, with p in e/√amu. For the strongest, at 702 cm⁻¹ (Au), that is 974.88 × 15.97810 = 15576.7 km/mol, or 2596.1 for each of the cell's 6 formula units.

The log of the vibrations tells of the 4f electrons.

| cm⁻¹ | µm | Symmetry | Strength (km/mol per formula unit) | Share of all (%) | Share along x, y, z (%) | Kinetic energy and motion |
| --- | --- | --- | --- | --- | --- | --- |
| 52.7 | 189.7 | Au | 0.548 | 0.0 | 0 100 0 | Tb 89% |
| 52.7 | 189.7 | Au | 0.567 | 0.0 | 100 0 0 | Tb 89% |
| 89.1 | 112.3 | Au | 1.53 | 0.0 | 0 0 100 | Tb 73%, H 23% |
| 102.5 | 97.5 | Au | 0.394 | 0.0 | 97 3 0 | Tb 88% |
| 103.8 | 96.3 | Au | 0.434 | 0.0 | 3 97 0 | Tb 90% |
| 107.7 | 92.9 | Au | 0.904 | 0.0 | 0 0 100 | Tb 87% |
| 114.1 | 87.6 | Au | 0.0634 | 0.0 | 13 87 0 | Tb 98% |
| 114.2 | 87.5 | Au | 0.0615 | 0.0 | 95 5 0 | Tb 98% |
| 118.4 | 84.5 | Au | 0.119 | 0.0 | 0 0 100 | Tb 94% |
| 137.3 | 72.8 | Au | 0.0932 | 0.0 | 3 0 97 | Tb 68%, Cl 30% |
| 146.8 | 68.1 | Au | 2.18 | 0.0 | 92 8 0 | Tb 96% |
| 147.0 | 68.0 | Au | 2.09 | 0.0 | 8 92 0 | Tb 96% |
| 153.7 | 65.1 | Au | 2.55 | 0.0 | 17 83 0 | Tb 91% |
| 153.8 | 65.0 | Au | 2.61 | 0.0 | 83 17 0 | Tb 92% |
| 155.4 | 64.3 | Au | 0.0819 | 0.0 | 8 90 2 | Tb 91% |
| 166.9 | 59.9 | Au | 61.5 | 0.3 | 11 89 0 | Cl 80%, Tb 20% |
| 166.9 | 59.9 | Au | 61.1 | 0.3 | 88 12 0 | Cl 80%, Tb 20% |
| 174.7 | 57.3 | Au | 0.209 | 0.0 | 2 1 97 | Cl 66%, Tb 32% |
| 174.9 | 57.2 | Au | 0.0387 | 0.0 | 2 44 54 | Cl 80%, Tb 18% |
| 197.9 | 50.5 | Au | 6.21 | 0.0 | 100 0 0 | Cl 84%, Tb 16% |
| 201.6 | 49.6 | Au | 5.85 | 0.0 | 0 100 0 | Cl 86% |
| 233.2 | 42.9 | Au | 0.0479 | 0.0 | 47 21 33 | Cl 92% |
| 234.2 | 42.7 | Au | 0.0380 | 0.0 | 26 70 4 | Cl 92% |
| 258.6 | 38.7 | Au | 83.4 | 0.5 | 0 0 100 | Cl 78%, Tb 21% |
| 272.7 | 36.7 | Au | 0.953 | 0.0 | 0 0 100 | H 76%, Tb 20% |
| 397.6 | 25.2 | Au | 5.05 | 0.0 | 0 0 100 | H 95% |
| 526.5 | 19.0 | Au | 0.886 | 0.0 | 2 0 98 | H 97% |
| 576.0 | 17.4 | Au | 0.0110 | 0.0 | 1 93 6 | H 99% |
| 601.2 | 16.6 | Au | 111 | 0.6 | 0 0 100 | H 99% |
| 626.6 | 16.0 | Au | 1758 | 10.0 | 5 95 0 | H 99% |
| 626.7 | 16.0 | Au | 1748 | 9.9 | 95 5 0 | H 99% |
| 701.5 | 14.3 | Au | 2596 | 14.8 | 0 100 0 | H 99%; stretches Tb–H |
| 701.7 | 14.3 | Au | 2584 | 14.7 | 100 0 0 | H 99%; stretches Tb–H |
| 709.3 | 14.1 | Au | 2.66 | 0.0 | 0 9 91 | H 100% |
| 740.6 | 13.5 | Au | 34.4 | 0.2 | 0 0 100 | H 99% |
| 793.1 | 12.6 | Au | 1.24 | 0.0 | 0 0 100 | H 100% |
| 802.2 | 12.5 | Au | 25.6 | 0.1 | 9 91 0 | H 100%; stretches Tb–H |
| 802.5 | 12.5 | Au | 26.7 | 0.2 | 92 8 0 | H 100%; stretches Tb–H |
| 868.9 | 11.5 | Au | 13.2 | 0.1 | 0 0 100 | H 100% |
| 882.5 | 11.3 | Au | 692 | 3.9 | 97 3 0 | H 100%; stretches Tb–H |
| 882.7 | 11.3 | Au | 702 | 4.0 | 3 97 0 | H 100%; stretches Tb–H |
| 926.6 | 10.8 | Au | 463 | 2.6 | 100 0 0 | H 100%; stretches Tb–H |
| 926.6 | 10.8 | Au | 466 | 2.6 | 0 100 0 | H 100%; stretches Tb–H |
| 933.3 | 10.7 | Au | 40.9 | 0.2 | 100 0 0 | H 100%; stretches Tb–H |
| 933.4 | 10.7 | Au | 38.7 | 0.2 | 0 100 0 | H 100%; stretches Tb–H |
| 978.1 | 10.2 | Au | 185 | 1.0 | 0 0 100 | H 100%; stretches Tb–H |
| 1026.4 | 9.7 | Au | 17.6 | 0.1 | 0 0 100 | H 100%; stretches Tb–H |
| 1028.5 | 9.7 | Au | 23.9 | 0.1 | 0 0 100 | H 100%; stretches Tb–H |
| 1085.3 | 9.2 | Au | 115 | 0.7 | 97 3 0 | H 100%; stretches Tb–H |
| 1085.5 | 9.2 | Au | 116 | 0.7 | 3 97 0 | H 100%; stretches Tb–H |
| 1144.0 | 8.7 | Au | 2078 | 11.8 | 0 0 100 | H 99%; stretches Tb–H |
| 1175.2 | 8.5 | Au | 16.4 | 0.1 | 2 98 1 | H 100%; stretches Tb–H |
| 1175.8 | 8.5 | Au | 16.2 | 0.1 | 98 2 0 | H 100%; stretches Tb–H |
| 1221.5 | 8.2 | Au | 17.8 | 0.1 | 0 0 100 | H 100%; stretches Tb–H |
| 1244.6 | 8.0 | Au | 6.67 | 0.0 | 100 0 0 | H 100%; stretches Tb–H |
| 1244.7 | 8.0 | Au | 6.72 | 0.0 | 0 100 0 | H 100%; stretches Tb–H |
| 1299.2 | 7.7 | Au | 317 | 1.8 | 99 1 0 | H 100%; stretches Tb–H |
| 1299.3 | 7.7 | Au | 321 | 1.8 | 1 99 0 | H 100%; stretches Tb–H |
| 1307.5 | 7.6 | Au | 13.0 | 0.1 | 0 0 100 | H 100%; stretches Tb–H |
| 1308.7 | 7.6 | Au | 182 | 1.0 | 36 64 0 | H 100%; stretches Tb–H |
| 1308.8 | 7.6 | Au | 179 | 1.0 | 64 36 0 | H 100%; stretches Tb–H |
| 1322.8 | 7.6 | Au | 628 | 3.6 | 19 81 0 | H 100%; stretches Tb–H |
| 1322.8 | 7.6 | Au | 622 | 3.5 | 81 19 0 | H 100%; stretches Tb–H |
| 1328.7 | 7.5 | Au | 273 | 1.6 | 99 1 0 | H 100%; stretches Tb–H |
| 1328.8 | 7.5 | Au | 272 | 1.5 | 1 99 0 | H 100%; stretches Tb–H |
| 1379.7 | 7.2 | Au | 20.0 | 0.1 | 0 100 0 | H 100%; stretches Tb–H |
| 1379.8 | 7.2 | Au | 20.0 | 0.1 | 100 0 0 | H 100%; stretches Tb–H |
| 1402.1 | 7.1 | Au | 295 | 1.7 | 100 0 0 | H 100%; stretches Tb–H |
| 1402.5 | 7.1 | Au | 298 | 1.7 | 0 100 0 | H 100%; stretches Tb–H |

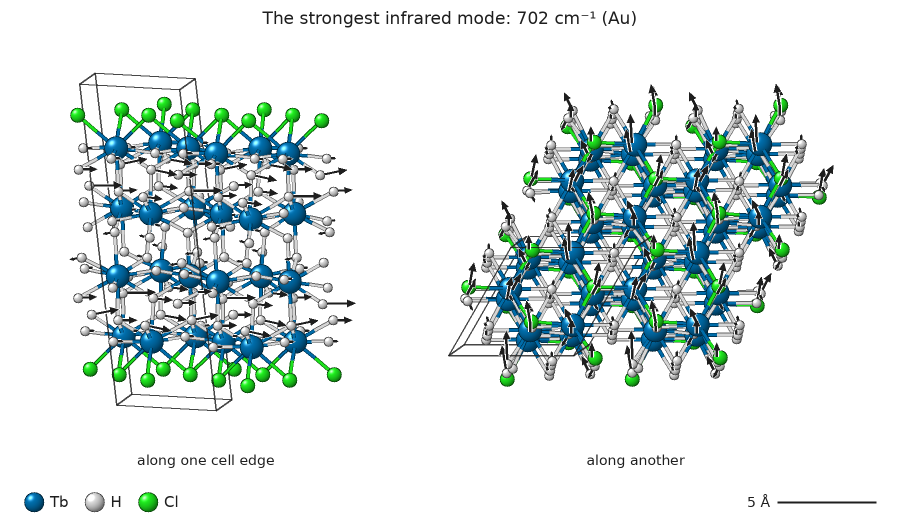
The strongest infrared mode of polymorph S1 of Tb2H5Cl, at 702 cm⁻¹ (Au). Its kinetic energy and motion: H 99%; stretches Tb–H. The arrows give the atoms' displacements, much enlarged and seen along two edges of the cell. Those under 15% of the largest are left out.

## The spectrum

A line's oscillator tensor is S(αβ) = 4π(e²/4πε₀) p(α) p(β)/V, with e²/4πε₀ = 14.400 eV Å and V = 576.47 Å³, times 521.47² to put it in cm⁻². With ε∞, from the permittivity's run, in the last row:

| cm⁻¹ | S xx | yy | zz | yz | xz | xy |
| --- | --- | --- | --- | --- | --- | --- |
| 52.7 | 0 | 288 | 0 | 0 | 0 | -2 |
| 52.7 | 298 | 0 | 0 | 0 | 0 | 2 |
| 89.1 | 0 | 0 | 805 | -4 | -5 | 0 |
| 102.5 | 201 | 6 | 0 | 0 | -1 | -36 |
| 103.8 | 6 | 222 | 0 | 0 | 0 | 37 |
| 107.7 | 0 | 0 | 475 | 0 | 2 | 0 |
| 114.1 | 4 | 29 | 0 | 0 | 0 | 11 |
| 114.2 | 31 | 2 | 0 | 0 | 0 | -7 |
| 118.4 | 0 | 0 | 63 | 0 | 0 | 0 |
| 137.3 | 2 | 0 | 47 | -2 | 9 | 0 |
| 146.8 | 1058 | 88 | 0 | 0 | -1 | -305 |
| 147.0 | 83 | 1013 | 0 | 7 | 2 | 291 |
| 153.7 | 224 | 1113 | 0 | 10 | -5 | -500 |
| 153.8 | 1142 | 227 | 0 | -8 | -18 | 510 |
| 155.4 | 3 | 39 | 1 | -5 | 2 | -12 |
| 166.9 | 3662 | 28622 | 0 | -6 | 2 | -10238 |
| 166.9 | 28390 | 3707 | 0 | 12 | 34 | 10258 |
| 174.7 | 2 | 1 | 106 | 11 | -16 | -2 |
| 174.9 | 0 | 9 | 11 | -10 | -2 | 2 |
| 197.9 | 3262 | 1 | 0 | 0 | 2 | -59 |
| 201.6 | 1 | 3071 | 0 | 4 | 0 | 45 |
| 233.2 | 12 | 5 | 8 | -7 | 10 | -8 |
| 234.2 | 5 | 14 | 1 | 3 | 2 | 9 |
| 258.6 | 0 | 0 | 43804 | -9 | -44 | 0 |
| 272.7 | 0 | 0 | 501 | -2 | -13 | 0 |
| 397.6 | 0 | 1 | 2651 | -41 | -36 | 1 |
| 526.5 | 10 | 1 | 455 | -17 | 67 | -2 |
| 576.0 | 0 | 5 | 0 | 1 | 0 | 1 |
| 601.2 | 1 | 0 | 58238 | 41 | -285 | 0 |
| 626.6 | 42608 | 881004 | 0 | -114 | 25 | -193748 |
| 626.7 | 875289 | 43053 | 0 | 31 | 140 | 194122 |
| 701.5 | 315 | 1363553 | 0 | -226 | 3 | -20738 |
| 701.7 | 1356926 | 313 | 0 | -10 | -656 | 20614 |
| 709.3 | 2 | 128 | 1267 | 403 | 54 | 17 |
| 740.6 | 1 | 1 | 18084 | -161 | 144 | -1 |
| 793.1 | 1 | 0 | 650 | -13 | -20 | 0 |
| 802.2 | 1148 | 12286 | 0 | -7 | 2 | -3756 |
| 802.5 | 12858 | 1190 | 1 | -32 | -105 | 3912 |
| 868.9 | 26 | 2 | 6894 | 115 | 425 | 7 |
| 882.5 | 353398 | 10064 | 2 | -134 | -793 | 59637 |
| 882.7 | 9966 | 358684 | 0 | -257 | 43 | -59788 |
| 926.6 | 242965 | 262 | 0 | -6 | 193 | -7976 |
| 926.6 | 276 | 244484 | 0 | 128 | 4 | 8207 |
| 933.3 | 21469 | 2 | 1 | -1 | -134 | 191 |
| 933.4 | 4 | 20307 | 0 | -10 | 0 | -279 |
| 978.1 | 0 | 0 | 96976 | 211 | -136 | 0 |
| 1026.4 | 0 | 1 | 9236 | -98 | -17 | 0 |
| 1028.5 | 0 | 0 | 12574 | -5 | -54 | 0 |
| 1085.3 | 58636 | 1853 | 4 | -88 | -495 | 10424 |
| 1085.5 | 1910 | 59106 | 0 | -69 | 12 | -10626 |
| 1144.0 | 1 | 0 | 1091896 | 498 | -1176 | -1 |
| 1175.2 | 156 | 8387 | 58 | -700 | 96 | -1145 |
| 1175.8 | 8324 | 188 | 0 | 6 | 37 | 1250 |
| 1221.5 | 0 | 0 | 9330 | -37 | 51 | 0 |
| 1244.6 | 3489 | 12 | 5 | -8 | -131 | 207 |
| 1244.7 | 13 | 3517 | 0 | -6 | 0 | -215 |
| 1299.2 | 164539 | 2016 | 0 | -4 | 34 | -18212 |
| 1299.3 | 2020 | 166367 | 0 | 12 | 1 | 18332 |
| 1307.5 | 2 | 6 | 6800 | 195 | -114 | -3 |
| 1308.7 | 33927 | 61568 | 0 | -124 | -92 | 45703 |
| 1308.8 | 60394 | 33581 | 0 | -38 | 51 | -45035 |
| 1322.8 | 64291 | 265671 | 0 | -28 | 14 | -130691 |
| 1322.8 | 263352 | 63266 | 0 | -24 | -48 | 129078 |
| 1328.7 | 142328 | 1346 | 0 | 4 | 41 | 13839 |
| 1328.8 | 1216 | 141469 | 0 | 50 | -5 | -13116 |
| 1379.7 | 39 | 10468 | 0 | 51 | 3 | 638 |
| 1379.8 | 10457 | 47 | 0 | 0 | -4 | -699 |
| 1402.1 | 154974 | 237 | 0 | -1 | -19 | 6061 |
| 1402.5 | 238 | 156473 | 0 | -9 | 0 | -6097 |
| ε∞ | 6.043 | 6.043 | 4.467 | 0.000 | 0.000 | 0.000 |

Each line is a damped oscillator, which adds S/(ω₀² − ω² − iγω) to ε∞. A harmonic calculation gives no γ, so for drawing and tabulating the curves it is set to 3 cm⁻¹ plus 2% of ω₀, which is a setting and not a result. The peaks' heights rest on that, and their areas don't. With the complex index N = √ε, the reflectivity at normal incidence is |(N − 1)/(N + 1)|² and the absorption coefficient is 4πω Im N, with ω in cm⁻¹. Where a line is strong enough for its longitudinal frequency to lie well above it compared with the damping, the real part of the permittivity along its polarisation is negative over much of the range between the two, so light of that polarisation is strongly reflected there (a reststrahlen band), with a peak reflectivity that depends on the assumed damping. The permittivity has off-diagonal entries, which mix the polarisations, so these curves from its diagonal are approximate.

| cm⁻¹ | ε xx (real, imaginary) | ε yy (real, imaginary) | ε zz (real, imaginary) | Reflectivity along x, y, z (%) | Mean absorption (cm⁻¹) |
| --- | --- | --- | --- | --- | --- |
| 20 | 14.02, 0.02 | 14.06, 0.02 | 6.49, 0.00 | 33.5 33.5 19.0 | 0.404 |
| 40 | 14.22, 0.06 | 14.26, 0.06 | 6.53, 0.01 | 33.7 33.8 19.1 | 2.83 |
| 60 | 13.79, 0.14 | 13.85, 0.13 | 6.62, 0.02 | 33.1 33.2 19.4 | 10.3 |
| 80 | 14.30, 0.07 | 14.35, 0.07 | 7.00, 0.14 | 33.8 33.9 20.4 | 15.3 |
| 100 | 14.91, 0.30 | 14.95, 0.24 | 6.38, 0.19 | 34.6 34.7 18.7 | 45.0 |
| 120 | 15.40, 0.21 | 15.44, 0.21 | 6.21, 0.14 | 35.3 35.3 18.3 | 41.4 |
| 140 | 17.54, 0.74 | 17.58, 0.73 | 6.47, 0.07 | 37.8 37.8 19.0 | 110 |
| 160 | 24.05, 5.72 | 24.17, 5.77 | 6.70, 0.05 | 44.5 44.6 19.6 | 785 |
| 180 | 6.50, 1.83 | 6.39, 1.81 | 6.88, 0.09 | 20.2 19.9 20.1 | 548 |
| 200 | 9.27, 2.08 | 11.13, 2.16 | 7.30, 0.11 | 26.3 29.6 21.1 | 570 |
| 220 | 11.19, 0.23 | 11.19, 0.25 | 8.06, 0.24 | 29.1 29.1 23.0 | 105 |
| 240 | 12.01, 0.14 | 12.04, 0.15 | 10.27, 0.97 | 30.5 30.5 27.6 | 195 |
| 260 | 12.53, 0.12 | 12.58, 0.12 | -0.55, 18.46 | 31.3 31.4 53.0 | 3395 |
| 280 | 12.95, 0.12 | 12.99, 0.12 | 2.02, 0.79 | 31.9 32.0 4.5 | 358 |
| 300 | 13.32, 0.12 | 13.37, 0.12 | 3.89, 0.22 | 32.5 32.5 10.8 | 110 |
| 320 | 13.68, 0.13 | 13.73, 0.13 | 4.59, 0.11 | 33.0 33.1 13.2 | 80.7 |
| 340 | 14.05, 0.14 | 14.11, 0.14 | 4.97, 0.07 | 33.5 33.6 14.5 | 77.2 |
| 360 | 14.45, 0.16 | 14.51, 0.16 | 5.23, 0.06 | 34.0 34.1 15.3 | 84.2 |
| 380 | 14.90, 0.18 | 14.95, 0.18 | 5.49, 0.09 | 34.6 34.7 16.1 | 108 |
| 400 | 15.39, 0.21 | 15.46, 0.21 | 5.22, 0.54 | 35.3 35.3 15.5 | 290 |
| 420 | 15.97, 0.25 | 16.03, 0.25 | 5.43, 0.07 | 36.0 36.0 15.9 | 137 |
| 440 | 16.64, 0.30 | 16.71, 0.30 | 5.60, 0.05 | 36.8 36.8 16.5 | 153 |
| 460 | 17.45, 0.36 | 17.53, 0.36 | 5.73, 0.05 | 37.7 37.8 16.9 | 186 |
| 480 | 18.45, 0.45 | 18.53, 0.45 | 5.87, 0.05 | 38.7 38.8 17.3 | 232 |
| 500 | 19.70, 0.58 | 19.79, 0.58 | 6.01, 0.06 | 40.0 40.1 17.7 | 300 |
| 520 | 21.34, 0.77 | 21.44, 0.78 | 6.21, 0.11 | 41.5 41.6 18.2 | 414 |
| 540 | 23.60, 1.09 | 23.72, 1.10 | 6.39, 0.13 | 43.4 43.5 18.8 | 571 |
| 560 | 26.95, 1.71 | 27.09, 1.72 | 6.82, 0.24 | 45.9 46.0 19.9 | 879 |
| 580 | 32.56, 3.14 | 32.75, 3.17 | 7.78, 0.75 | 49.4 49.5 22.4 | 1665 |
| 600 | 44.24, 8.24 | 44.54, 8.32 | 6.81, 6.32 | 55.0 55.1 28.9 | 5909 |
| 620 | 67.78, 55.95 | 68.16, 56.67 | 3.66, 0.92 | 66.9 67.0 10.7 | 17168 |
| 640 | -15.92, 25.93 | -15.98, 25.99 | 4.76, 0.28 | 70.7 70.8 13.8 | 25999 |
| 660 | 11.22, 9.47 | 11.33, 9.55 | 5.25, 0.16 | 37.1 37.3 15.4 | 7383 |
| 680 | 35.13, 17.25 | 35.52, 17.56 | 5.57, 0.13 | 53.4 53.6 16.4 | 8193 |
| 700 | 21.48, 110.57 | 19.35, 112.01 | 5.87, 0.19 | 74.8 75.1 17.3 | 40045 |
| 720 | -40.88, 20.92 | -40.85, 20.70 | 6.14, 0.33 | 87.3 87.4 18.1 | 39921 |
| 740 | -19.89, 5.96 | -19.93, 5.94 | 5.88, 1.45 | 88.6 88.6 18.2 | 28881 |
| 760 | -10.74, 2.94 | -10.78, 2.94 | 5.43, 0.32 | 86.4 86.4 16.0 | 21293 |
| 780 | -5.42, 1.99 | -5.46, 1.99 | 5.81, 0.16 | 77.9 78.1 17.1 | 15597 |
| 800 | -1.92, 2.31 | -1.96, 2.29 | 6.01, 0.15 | 46.2 46.8 17.7 | 10642 |
| 820 | 0.52, 1.62 | 0.53, 1.62 | 6.24, 0.13 | 12.4 12.2 18.4 | 5361 |
| 840 | 3.89, 1.94 | 3.91, 1.95 | 6.49, 0.16 | 13.7 13.8 19.0 | 3477 |
| 860 | 8.60, 4.29 | 8.64, 4.29 | 6.78, 0.36 | 27.5 27.6 19.8 | 5362 |
| 880 | 7.35, 19.91 | 7.71, 20.01 | 6.64, 0.34 | 49.2 49.2 19.5 | 19612 |
| 900 | -3.40, 7.28 | -3.58, 7.45 | 7.02, 0.25 | 49.6 50.4 20.5 | 18368 |
| 920 | 2.28, 11.01 | 2.17, 11.07 | 7.47, 0.32 | 40.4 40.6 21.6 | 16609 |
| 940 | -7.85, 6.39 | -7.94, 6.40 | 8.11, 0.53 | 67.8 68.1 23.1 | 24033 |
| 960 | -3.97, 1.87 | -4.03, 1.88 | 9.20, 1.45 | 71.0 71.3 25.8 | 17460 |
| 980 | -1.64, 0.97 | -1.69, 0.98 | 6.89, 4.56 | 59.8 60.6 25.4 | 14398 |
| 1000 | -0.16, 0.66 | -0.20, 0.66 | 6.36, 1.36 | 24.4 26.0 19.3 | 6631 |
| 1020 | 0.95, 0.53 | 0.91, 0.54 | 7.66, 1.34 | 1.7 1.8 22.5 | 3317 |
| 1040 | 1.90, 0.52 | 1.87, 0.53 | 7.86, 1.14 | 3.3 3.2 22.8 | 2535 |
| 1060 | 2.87, 0.75 | 2.85, 0.75 | 9.25, 1.05 | 7.5 7.4 25.7 | 2725 |
| 1080 | 3.37, 2.20 | 3.36, 2.20 | 11.09, 1.55 | 13.3 13.3 29.2 | 6225 |
| 1100 | 1.96, 1.21 | 1.93, 1.23 | 14.05, 3.01 | 6.1 6.2 34.2 | 5697 |
| 1120 | 2.85, 0.53 | 2.82, 0.54 | 19.59, 8.41 | 7.0 6.9 42.3 | 5842 |
| 1140 | 3.57, 0.41 | 3.55, 0.42 | 14.43, 33.84 | 9.6 9.6 57.8 | 17019 |
| 1160 | 4.21, 0.47 | 4.19, 0.48 | -13.71, 14.52 | 12.0 12.0 71.1 | 21063 |
| 1180 | 4.58, 0.62 | 4.55, 0.62 | -7.35, 4.25 | 13.4 13.4 72.5 | 15355 |
| 1200 | 5.17, 0.51 | 5.16, 0.51 | -3.63, 1.96 | 15.3 15.2 67.5 | 11034 |
| 1220 | 5.95, 0.62 | 5.95, 0.62 | -1.72, 1.33 | 17.7 17.7 53.8 | 8420 |
| 1240 | 6.91, 0.94 | 6.91, 0.94 | -0.63, 0.77 | 20.4 20.4 39.9 | 6536 |
| 1260 | 8.24, 1.51 | 8.24, 1.52 | 0.27, 0.51 | 23.9 23.9 9.6 | 4846 |
| 1280 | 10.47, 3.47 | 10.49, 3.49 | 0.92, 0.39 | 29.4 29.5 1.0 | 6763 |
| 1300 | 10.12, 9.64 | 10.15, 9.72 | 1.39, 0.41 | 36.7 36.8 1.4 | 16105 |
| 1320 | 4.10, 14.03 | 4.05, 14.07 | 1.59, 0.31 | 43.7 43.8 1.7 | 26082 |
| 1340 | -3.66, 7.08 | -3.70, 7.10 | 1.90, 0.20 | 50.7 50.9 2.7 | 27523 |
| 1360 | -0.87, 2.80 | -0.91, 2.80 | 2.16, 0.15 | 31.9 32.3 3.7 | 16051 |
| 1380 | 1.30, 2.52 | 1.28, 2.50 | 2.37, 0.12 | 14.3 14.3 4.5 | 10351 |
| 1400 | 1.03, 4.24 | 1.10, 4.24 | 2.55, 0.10 | 24.0 23.8 5.3 | 15268 |
| 1420 | -0.44, 1.98 | -0.49, 2.04 | 2.69, 0.09 | 26.0 26.7 5.9 | 13531 |
| 1440 | 0.60, 0.83 | 0.56, 0.85 | 2.82, 0.08 | 5.8 6.4 6.4 | 5801 |
| 1460 | 1.36, 0.48 | 1.32, 0.49 | 2.93, 0.07 | 1.6 1.5 6.9 | 2636 |
| 1480 | 1.88, 0.33 | 1.85, 0.33 | 3.03, 0.06 | 2.7 2.6 7.3 | 1590 |
| 1500 | 2.27, 0.24 | 2.24, 0.24 | 3.12, 0.05 | 4.2 4.1 7.7 | 1111 |
| 1520 | 2.57, 0.19 | 2.55, 0.19 | 3.20, 0.05 | 5.4 5.4 8.0 | 843 |
| 1540 | 2.82, 0.15 | 2.80, 0.16 | 3.27, 0.04 | 6.5 6.4 8.3 | 673 |
| 1560 | 3.03, 0.13 | 3.01, 0.13 | 3.33, 0.04 | 7.3 7.3 8.5 | 557 |
| 1580 | 3.21, 0.11 | 3.19, 0.11 | 3.39, 0.04 | 8.1 8.0 8.8 | 472 |
| 1600 | 3.37, 0.10 | 3.35, 0.10 | 3.44, 0.03 | 8.7 8.6 9.0 | 408 |
| 1620 | 3.50, 0.08 | 3.49, 0.08 | 3.49, 0.03 | 9.2 9.2 9.2 | 359 |
| 1640 | 3.63, 0.07 | 3.61, 0.07 | 3.54, 0.03 | 9.7 9.7 9.3 | 319 |
| 1660 | 3.74, 0.07 | 3.73, 0.07 | 3.58, 0.02 | 10.1 10.1 9.5 | 287 |

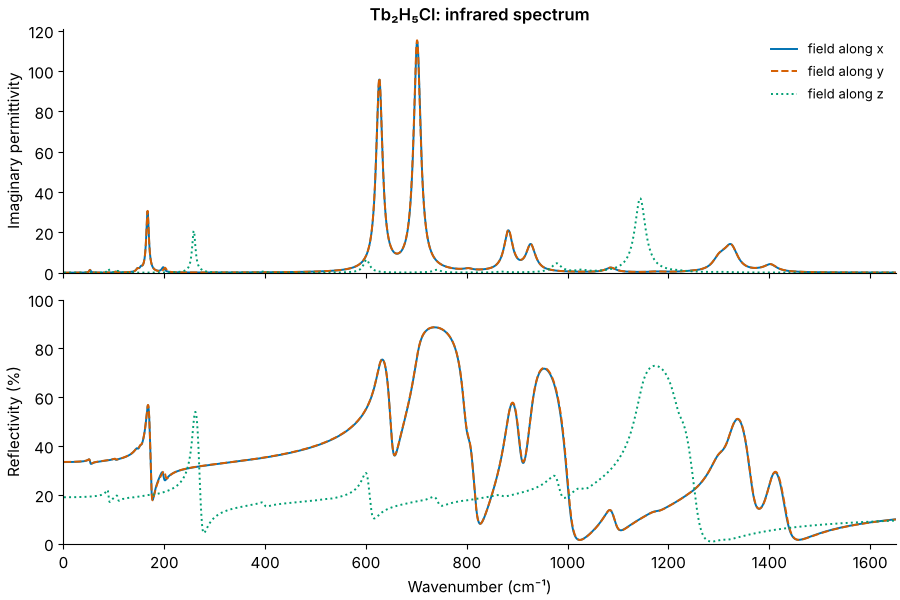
The imaginary permittivity (top) and the reflectivity at normal incidence (bottom) of polymorph S1 of Tb2H5Cl, for light polarised along each Cartesian axis. Each line has an assumed width of 3 cm⁻¹ plus 2% of its frequency.

Without damping, the widest bands of negative permittivity are 702–799 cm⁻¹ along x; 702–798 cm⁻¹ along y; 1144–1219 cm⁻¹ along z.

## Error bars

The whole strength is 17581 ± 930 km/mol per formula unit. Worked out again, it changes by 929.2 with the Born charges raised by the program's estimate of their error.

The error bars are numerical, and rounded up. They leave out the functional's own error, which is usually the larger, and all effects of temperature.

## Limits

Widths are assumed. Overtones, combinations, free carriers and the shifts that a powder's grains cause are left out.
